# X-ray absorption at the K edges: Na4Tl2Zn12Ag3Hg3Au36, polymorph F1 (part 2 of 2)

Calculated with VASP (r²SCAN).

The nominal charges in Na4Tl2Zn12Ag3Hg3Au36 are Na +1, Tl +1, Zn +2, Ag +1, Hg +1 and Au -1.

## Zn3Au5, a competing phase

The transitions use 1920 bands on a 4×4×3 mesh, and are amplified 4e+06 times. These are VASP's rows round the strongest, with the energy in eV on its own scale and ε₂ along xx, yy and zz, cut of the off-diagonal columns, which aren't used:

```
   9539.704832726369      0.201362612265      0.208195156715      0.136699626195
   9539.728901571576      0.208451788434      0.215858082421      0.164294683354
   9539.752970416783      0.231929958161      0.230934416190      0.213782588392
   9539.777039261990      0.267056318152      0.252844823120      0.253129505678
   9539.801108107198      0.302789165294      0.282622928306      0.260847291268
   9539.825176952405      0.330911131930      0.309212909312      0.245027846847
   9539.849245797612      0.346813693001      0.327093378014      0.226341667241
   9539.873314642819      0.343534033889      0.340279639608      0.213565061917
   9539.897383488025      0.316650191809      0.347723805463      0.202586386445
   9539.921452333232      0.275427989646      0.339530421168      0.188249844811
   9539.945521178441      0.237726755904      0.303439117980      0.172884110176
   9539.969590023647      0.218553301144      0.251371934252      0.168698801136
   9539.993658868854      0.223175674720      0.219441999045      0.182355652411
```

In the strongest row the mean of xx, yy and zz is 0.3, so before any further broadening σ = 9539.8 eV × (0.3/4e+06) × 2044 Å³/(ħc = 1973.3 eV Å) = 0.0741 Mb, as 1 Å² is 100 Mb. The table's scale differs from the bands' by a constant, and on theirs that row is at 14.90 eV.

With the PAW file's arbitrary constant, the hole changes the energy by (-4593.255) − (-4499.060) = -94.195 eV, and the lowest empty level is at 7.687 eV, with the Fermi level at 7.726. So on the scale with that constant, which isn't the photon's energy, the transitions begin at -94.234 eV. This site stands for Zn1, Zn2, Zn5.

A hole in Zn3's 1s shell, on a 3×3×2 mesh. The settings with the hole are below, and then the last cycles without it and with it.

```
ENCUT = 450
LREAL = Auto
NBANDS = 786
ISMEAR = 0
SIGMA = 0.1
METAGGA = R2SCAN
ICORELEVEL = 2
CLNT = 1
CLN = 1
CLL = 0
CLZ = 1
NELECT = 1457.0

       N       E                     dE             d eps       ncg     rms          rms(c)
DAV:   8    -0.449913236149E+04   -0.49335E-03   -0.63434E-03 17370   0.311E-01    0.108E-01
DAV:   9    -0.449913230084E+04    0.60651E-04   -0.77669E-04 12705   0.892E-02
   1 F= -.44991323E+04 E0= -.44990638E+04  d E =-.137061E+00
the core state eigenenergies are
   1-  1s  -9578.4530  2s  -1168.5916  2p  -1015.5108  3s   -127.2290  3p    -80.6132

       N       E                     dE             d eps       ncg     rms          rms(c)
DAV:  11    -0.459336049837E+04    0.15504E-03   -0.79440E-04 12615   0.162E-01    0.118E-01
DAV:  12    -0.459336050807E+04   -0.96980E-05   -0.17466E-04  9270   0.745E-02
   1 F= -.45933605E+04 E0= -.45932872E+04  d E =-.146714E+00
```

The transitions use 1920 bands on a 4×4×3 mesh, and are amplified 4e+06 times. These are VASP's rows round the strongest, with the energy in eV on its own scale and ε₂ along xx, yy and zz, cut of the off-diagonal columns, which aren't used:

```
   9541.386251501337      0.266142410363      0.219662310913      0.176846815289
   9541.410319066381      0.245874729218      0.213745524637      0.171998985958
   9541.434386631425      0.230173200659      0.205893904808      0.169417809007
   9541.458454196469      0.238769979763      0.204543033264      0.179522058014
   9541.482521761513      0.266440117396      0.212946089366      0.213891998292
   9541.506589326558      0.289850312363      0.217749949596      0.260203629969
   9541.530656891602      0.294037087217      0.211676394762      0.291421887249
   9541.554724456646      0.276671688980      0.201223810405      0.292729487513
   9541.578792021690      0.249619790978      0.190716625913      0.272341563939
   9541.602859586734      0.229925054120      0.177878122140      0.245869926955
   9541.626927151778      0.217222017930      0.162845257438      0.221177760187
   9541.650994716823      0.204940574297      0.153797127353      0.208648251579
   9541.675062281867      0.200577472437      0.159778909265      0.221218641213
```

In the strongest row the mean of xx, yy and zz is 0.266, so before any further broadening σ = 9541.5 eV × (0.266/4e+06) × 2044 Å³/(ħc = 1973.3 eV Å) = 0.0657 Mb, as 1 Å² is 100 Mb. The table's scale differs from the bands' by a constant, and on theirs that row is at 16.59 eV.

With the PAW file's arbitrary constant, the hole changes the energy by (-4593.287) − (-4499.064) = -94.223 eV, and the lowest empty level is at 7.690 eV, with the Fermi level at 7.723. So on the scale with that constant, which isn't the photon's energy, the transitions begin at -94.256 eV. This site stands for Zn3, Zn4.

## NaAu2, a competing phase

Within 0.02 Å its space group is Fd-3m, and its cell of 6 atoms has these vectors in Å, which fix x, y and z: a₁ = (0.0000, 3.9004, 3.9004); a₂ = (3.9004, 0.0000, 3.9004); a₃ = (3.9004, 3.9004, 0.0000). Each atom's number in VASP's tables for this cell (a supercell has its own), its site and its fractional coordinates are:

```
  1 Na1   0.25000 0.25000 0.25000
  2 Na1   0.00000 0.00000 0.00000
  3 Au1   0.62500 0.62500 0.12500
  4 Au1   0.12500 0.62500 0.62500
  5 Au1   0.62500 0.12500 0.62500
  6 Au1   0.62500 0.62500 0.62500
```

| Site | Atoms in the cell | Neighbours (within 1.2 times either atom's nearest, as they are or scaled by covalent radii, with no atom but hydrogen between; a cation among anions lists only those) |
| --- | --- | --- |
| Na1 | 2 | 12 Au at 3.23 Å |
| Au1 | 4 | 6 Au at 2.76 Å; 6 Na at 3.23 Å |

Its holes are made in a supercell of 36 atoms, in which a hole's images lie at least 9.6 Å away. It has no gap, so the electron stays in the cell, at the Fermi level.

A hole in Na1's 1s shell, on a 4×4×4 mesh. The settings with the hole are below, and then the last cycles without it and with it.

```
ENCUT = 450
LREAL = Auto
NBANDS = 158
ISMEAR = 0
SIGMA = 0.1
NELECT = 283.0
METAGGA = R2SCAN
ICORELEVEL = 2
CLNT = 1
CLN = 1
CLL = 0
CLZ = 1

       N       E                     dE             d eps       ncg     rms          rms(c)
DAV:   5    -0.127148044445E+04    0.18690E-03   -0.14855E-03  8520   0.925E-02    0.297E-02
DAV:   6    -0.127148041501E+04    0.29445E-04   -0.25480E-04  8100   0.509E-02
   1 F= -.12714804E+04 E0= -.12714599E+04  d E =-.410498E-01
the core state eigenenergies are
   1-  1s  -1042.5224  2s    -51.6607

       N       E                     dE             d eps       ncg     rms          rms(c)
DAV:  11    -0.145286448657E+04    0.11947E-03   -0.40427E-04  8410   0.552E-02    0.294E-02
DAV:  12    -0.145286451965E+04   -0.33077E-04   -0.55090E-05  5630   0.233E-02
   1 F= -.14528645E+04 E0= -.14528467E+04  d E =-.355571E-01
```

The transitions use 600 bands on a 5×5×4 mesh, and are amplified 40000 times. These are VASP's rows round the strongest, with the energy in eV on its own scale and ε₂ along xx, yy and zz, cut of the off-diagonal columns, which aren't used:

```
   1049.216310608803      0.288810473573      0.253324754182      0.288810473573
   1049.241786147331      0.308717335993      0.279319823251      0.308717335993
   1049.267261685859      0.320533641204      0.298370299926      0.320533641204
   1049.292737224387      0.358863044969      0.295021814671      0.358863044969
   1049.318212762915      0.428799715180      0.316368615862      0.428799715180
   1049.343688301443      0.471009450259      0.392700202788      0.471009450259
   1049.369163839971      0.440492089632      0.474257690780      0.440492089632
   1049.394639378499      0.355851701627      0.479174693593      0.355851701627
   1049.420114917027      0.264158636179      0.399575923831      0.264158636179
   1049.445590455555      0.206845202833      0.310485177741      0.206845202833
   1049.471065994083      0.203764675490      0.267378074700      0.203764675490
   1049.496541532611      0.231130738184      0.261123499925      0.231130738184
   1049.522017071139      0.246452438434      0.263770737565      0.246452438434
```

In the strongest row the mean of xx, yy and zz is 0.452, so before any further broadening σ = 1049.4 eV × (0.452/40000) × 712 Å³/(ħc = 1973.3 eV Å) = 0.428 Mb, as 1 Å² is 100 Mb. The table's scale differs from the bands' by a constant, and on theirs that row is at 15.62 eV.

With the PAW file's arbitrary constant, the hole changes the energy by (-1452.847) − (-1271.460) = -181.387 eV, and the lowest empty level is at 6.005 eV, with the Fermi level at 5.968. So on the scale with that constant, which isn't the photon's energy, the transitions begin at -181.351 eV. This site stands for Na1.

## AgAu, a competing phase

Within 0.02 Å its space group is P4/mmm, and its cell of 2 atoms has these vectors in Å, which fix x, y and z: a₁ = (2.8978, 0.0000, 0.0000); a₂ = (0.0000, 2.8978, 0.0000); a₃ = (0.0000, 0.0000, 4.0718). Each atom's number in VASP's tables for this cell (a supercell has its own), its site and its fractional coordinates are:

```
  1 Ag1   0.00000 0.00000 0.50000
  2 Au1   0.50000 0.50000 0.00000
```

| Site | Atoms in the cell | Neighbours (within 1.2 times either atom's nearest, as they are or scaled by covalent radii, with no atom but hydrogen between; a cation among anions lists only those) |
| --- | --- | --- |
| Ag1 | 1 | 8 Au at 2.89 Å |
| Au1 | 1 | 8 Ag at 2.89 Å; 4 Au at 2.90 Å |

Its holes are made in a supercell of 34 atoms, in which a hole's images lie at least 8.6 Å away. It has no gap, so the electron stays in the cell, at the Fermi level.

A hole in Ag1's 1s shell, on a 4×4×4 mesh. The settings with the hole are below, and then the last cycles without it and with it.

```
ENCUT = 450
LREAL = Auto
NBANDS = 207
ISMEAR = 0
SIGMA = 0.1
NELECT = 383.0
METAGGA = R2SCAN
ICORELEVEL = 2
CLNT = 1
CLN = 1
CLL = 0
CLZ = 1

       N       E                     dE             d eps       ncg     rms          rms(c)
DAV:   7    -0.122369670997E+04   -0.67921E-04   -0.68877E-04 15610   0.616E-02    0.383E-02
DAV:   8    -0.122369670903E+04    0.93068E-06   -0.42889E-05  9200   0.109E-01
   1 F= -.12236967E+04 E0= -.12236751E+04  d E =-.432888E-01
the core state eigenenergies are
   1-  1s -25423.4740  2s  -3756.9997  2p  -3374.6619  3s   -689.7771  3p   -562.9455
       3d   -362.8846

       N       E                     dE             d eps       ncg     rms          rms(c)
DAV:  10    -0.120906574116E+04    0.50060E-04   -0.21633E-04 16740   0.511E-02    0.321E-02
DAV:  11    -0.120906576089E+04   -0.19737E-04   -0.22917E-05  8780   0.253E-02
   1 F= -.12090658E+04 E0= -.12090413E+04  d E =-.489426E-01
```

The transitions use 540 bands on a 5×5×5 mesh, and are amplified 2e+07 times. These are VASP's rows round the strongest, with the energy in eV on its own scale and ε₂ along xx, yy and zz, cut of the off-diagonal columns, which aren't used:

```
  25341.413704428105      0.346136380813      0.427313803539      0.380106722701
  25341.439265511974      0.396167265747      0.413746799276      0.296893913442
  25341.464826595839      0.457366958564      0.439441788134      0.297218196881
  25341.490387679707      0.468348898687      0.478191247941      0.385969865504
  25341.515948763572      0.462901746659      0.501048646187      0.516553653091
  25341.541509847437      0.483373449833      0.502740397167      0.618873615055
  25341.567070931305      0.494675413410      0.485011647841      0.663504938653
  25341.592632015170      0.455243517554      0.450484906899      0.661871526287
  25341.618193099035      0.386851494119      0.402845401826      0.612623576941
  25341.643754182904      0.342965734974      0.338956281387      0.551453637418
  25341.669315266769      0.346895499617      0.278480015210      0.561125531556
  25341.694876350633      0.363855867598      0.272382227362      0.632586171789
  25341.720437434502      0.354396297433      0.341928333040      0.658215091597
```

In the strongest row the mean of xx, yy and zz is 0.548, so before any further broadening σ = 25341.6 eV × (0.548/2e+07) × 581 Å³/(ħc = 1973.3 eV Å) = 0.0204 Mb, as 1 Å² is 100 Mb. The table's scale differs from the bands' by a constant, and on theirs that row is at 19.85 eV.

With the PAW file's arbitrary constant, the hole changes the energy by (-1209.041) − (-1223.675) = 14.634 eV, and the lowest empty level is at 8.860 eV, with the Fermi level at 8.864. So on the scale with that constant, which isn't the photon's energy, the transitions begin at 14.630 eV. This site stands for Ag1.

## NaTlHg4, a competing phase

Within 0.02 Å its space group is P6/mmm, and its cell of 6 atoms has these vectors in Å, which fix x, y and z: a₁ = (5.1147, 0.0000, 0.0000); a₂ = (-2.5574, 4.4295, 0.0000); a₃ = (0.0000, 0.0000, 6.4694). Each atom's number in VASP's tables for this cell (a supercell has its own), its site and its fractional coordinates are:

```
  1 Na1   0.00000 0.00000 0.00000
  2 Hg1   0.66667 0.33333 0.24060
  3 Hg1   0.33333 0.66667 0.24060
  4 Hg1   0.66667 0.33333 0.75940
  5 Hg1   0.33333 0.66667 0.75940
  6 Tl1   0.00000 0.00000 0.50000
```

| Site | Atoms in the cell | Neighbours (within 1.2 times either atom's nearest, as they are or scaled by covalent radii, with no atom but hydrogen between; a cation among anions lists only those) |
| --- | --- | --- |
| Na1 | 1 | 2 Tl at 3.23 Å; 12 Hg at 3.34 Å |
| Hg1 | 4 | 5 Hg at 2.95–3.36 Å; 3 Na at 3.34 Å; 3 Tl at 3.40 Å |
| Tl1 | 1 | 2 Na at 3.23 Å; 12 Hg at 3.40 Å |

Its holes are made in a supercell of 48 atoms, in which a hole's images lie at least 11.0 Å away. It has no gap, so the electron stays in the cell, at the Fermi level.

A hole in Na1's 1s shell, on a 4×4×3 mesh. The settings with the hole are below, and then the last cycles without it and with it.

```
ENCUT = 450
LREAL = Auto
NBANDS = 233
ISMEAR = 0
SIGMA = 0.1
NELECT = 423.0
METAGGA = R2SCAN
ICORELEVEL = 2
CLNT = 1
CLN = 1
CLL = 0
CLZ = 1

       N       E                     dE             d eps       ncg     rms          rms(c)
DAV:   5    -0.204100586765E+04    0.53214E-03   -0.42606E-03  8495   0.179E-01    0.455E-02
DAV:   6    -0.204100588972E+04   -0.22063E-04   -0.29867E-04  8250   0.497E-02
   1 F= -.20410059E+04 E0= -.20409717E+04  d E =-.683245E-01
the core state eigenenergies are
   1-  1s  -1045.8899  2s    -55.0234

       N       E                     dE             d eps       ncg     rms          rms(c)
DAV:  12    -0.222195706186E+04    0.26591E-03   -0.12429E-04  5675   0.243E-02    0.147E-02
DAV:  13    -0.222195710455E+04   -0.42691E-04   -0.26264E-05  4900   0.189E-02
   1 F= -.22219571E+04 E0= -.22219204E+04  d E =-.733982E-01
```

The transitions use 900 bands on a 4×4×4 mesh, and are amplified 40000 times. These are VASP's rows round the strongest, with the energy in eV on its own scale and ε₂ along xx, yy and zz, cut of the off-diagonal columns, which aren't used:

```
   1041.754979940457      0.173137160806      0.184463071677      0.039034280230
   1041.780151026687      0.161519418641      0.213462908827      0.042231276105
   1041.805322112916      0.181467007075      0.254150342183      0.057319564182
   1041.830493199145      0.208276743097      0.249853329343      0.088035599916
   1041.855664285375      0.259744503438      0.224177501724      0.139513710861
   1041.880835371604      0.329785700930      0.209706998638      0.187430935769
   1041.906006457833      0.352048801701      0.200364466820      0.187242581924
   1041.931177544063      0.299262022394      0.196467539085      0.140590816417
   1041.956348630292      0.232688977193      0.195033991907      0.096038868116
   1041.981519716521      0.207177738836      0.169933818098      0.079481885531
   1042.006690802751      0.202826615487      0.120257829644      0.078546061249
   1042.031861888980      0.188698866577      0.076810245114      0.077512482847
   1042.057032975209      0.162224188946      0.052153072621      0.074273405624
```

In the strongest row the mean of xx, yy and zz is 0.247, so before any further broadening σ = 1041.9 eV × (0.247/40000) × 1173 Å³/(ħc = 1973.3 eV Å) = 0.382 Mb, as 1 Å² is 100 Mb. The table's scale differs from the bands' by a constant, and on theirs that row is at 8.16 eV.

With the PAW file's arbitrary constant, the hole changes the energy by (-2221.920) − (-2040.972) = -180.949 eV, and the lowest empty level is at 3.124 eV, with the Fermi level at 3.140. So on the scale with that constant, which isn't the photon's energy, the transitions begin at -180.964 eV. This site stands for Na1.

## Tl, a competing phase

Within 0.02 Å its space group is P63/mmc, and its cell of 2 atoms has these vectors in Å, which fix x, y and z: a₁ = (3.4438, 0.0000, 0.0000); a₂ = (-1.7219, 2.9824, 0.0000); a₃ = (0.0000, 0.0000, 5.6776). Each atom's number in VASP's tables for this cell (a supercell has its own), its site and its fractional coordinates are:

```
  1 Tl1   0.33333 0.66667 0.25000
  2 Tl1   0.66667 0.33333 0.75000
```

| Site | Atoms in the cell | Neighbours (within 1.2 times either atom's nearest, as they are or scaled by covalent radii, with no atom but hydrogen between; a cation among anions lists only those) |
| --- | --- | --- |
| Tl1 | 2 | 12 Tl at 3.44–3.47 Å |

Its holes are made in a supercell of 32 atoms, in which a hole's images lie at least 10.7 Å away. It has no gap, so the electron stays in the cell, at the Fermi level.

## The spectra

Each is the mean over directions and sites, broadened by a Gaussian of 0.7 eV and a Lorentzian of 0.4 eV. Energies are counted from where the reference's curve first reaches half its greatest height. Two crystals' maxima need not be the same features. So the reference's whole curve is moved, in steps of 0.01 eV up to 4 either way, and scaled, until it fits the other best by least squares, leaving out the last 4 eV. The misfit is the root mean square of what is left, as a share of the curve's own, and the shift is given only where that is under 15%. Transitions are kept up to 20 eV above the lowest empty level, or until bands run out, so an edge with weak low states ends soon after its main peak. A charged cell's images would raise a tightly bound final state by their energy and lower a free one by as much, so they aren't corrected for. The error bar is the largest of the difference between two crystals' image energies, the fit's own uncertainty, taken as half the range of shifts whose misfit is within a tenth of the best, and the spectra's step of 0.05 eV. Au's edge in Na4Tl2Zn12Ag3Hg3Au36 wasn't calculated. Hg's edge in Na4Tl2Zn12Ag3Hg3Au36 wasn't calculated. Tl's edge in Na4Tl2Zn12Ag3Hg3Au36 wasn't calculated. In F1-1 these sites' edges stand in for their element's other sites: Na3 and Na4 (of 4 sites); Zn11 (of 12 sites); Ag1 and Ag2 (of 3 sites). The transitions of Ag were kept only up to 20 eV above the lowest empty level. In other compounds a longer range often showed a further peak of a transition metal beyond such a curve's end, at times the highest, and could change its zero, misfit and shift. So those hold here only for the range that is drawn.

### Na

The curves' zero, the half height of NaAu2's, lies at -175.65 eV on the scale with the file's constant. The cross-sections are in Mb per atom.

| Energy (eV) | Na4Tl2Zn12Ag3Hg3Au36 (F1) | NaAu2 | NaTlHg4 |
| --- | --- | --- | --- |
| -9.40 | 0.000599 | 0.000648 | 0.000336 |
| -9.15 | 0.000712 | 0.000758 | 0.000405 |
| -8.90 | 0.000851 | 0.000883 | 0.000497 |
| -8.65 | 0.00102 | 0.00103 | 0.000595 |
| -8.40 | 0.00124 | 0.00121 | 0.000707 |
| -8.15 | 0.00152 | 0.00143 | 0.000856 |
| -7.90 | 0.0019 | 0.00172 | 0.00103 |
| -7.65 | 0.00244 | 0.00209 | 0.00125 |
| -7.40 | 0.00333 | 0.0026 | 0.00151 |
| -7.15 | 0.00499 | 0.00332 | 0.00187 |
| -6.90 | 0.00845 | 0.00446 | 0.00234 |
| -6.65 | 0.0152 | 0.0065 | 0.00301 |
| -6.40 | 0.0255 | 0.0107 | 0.00411 |
| -6.15 | 0.0367 | 0.0195 | 0.00616 |
| -5.90 | 0.0456 | 0.0339 | 0.0103 |
| -5.65 | 0.0508 | 0.0515 | 0.0182 |
| -5.40 | 0.0534 | 0.0676 | 0.0303 |
| -5.15 | 0.0545 | 0.0807 | 0.0445 |
| -4.90 | 0.0555 | 0.0904 | 0.0559 |
| -4.65 | 0.057 | 0.0954 | 0.0612 |
| -4.40 | 0.0591 | 0.0954 | 0.0624 |
| -4.15 | 0.0614 | 0.0912 | 0.0638 |
| -3.90 | 0.0633 | 0.0841 | 0.0666 |
| -3.65 | 0.0645 | 0.0765 | 0.0698 |
| -3.40 | 0.0656 | 0.0699 | 0.0732 |
| -3.15 | 0.0676 | 0.0643 | 0.0771 |
| -2.90 | 0.0707 | 0.061 | 0.0812 |
| -2.65 | 0.0745 | 0.0607 | 0.0858 |
| -2.40 | 0.0791 | 0.0639 | 0.0923 |
| -2.15 | 0.0844 | 0.0697 | 0.0997 |
| -1.90 | 0.0903 | 0.0767 | 0.107 |
| -1.65 | 0.0965 | 0.0842 | 0.115 |
| -1.40 | 0.102 | 0.0914 | 0.126 |
| -1.15 | 0.104 | 0.0969 | 0.141 |
| -0.90 | 0.106 | 0.101 | 0.16 |
| -0.65 | 0.108 | 0.107 | 0.185 |
| -0.40 | 0.113 | 0.115 | 0.209 |
| -0.15 | 0.118 | 0.124 | 0.226 |
| +0.10 | 0.125 | 0.133 | 0.234 |
| +0.35 | 0.131 | 0.144 | 0.23 |
| +0.60 | 0.137 | 0.155 | 0.212 |
| +0.85 | 0.142 | 0.167 | 0.185 |
| +1.10 | 0.147 | 0.179 | 0.162 |
| +1.35 | 0.154 | 0.192 | 0.149 |
| +1.60 | 0.164 | 0.206 | 0.141 |
| +1.85 | 0.176 | 0.221 | 0.138 |
| +2.10 | 0.19 | 0.228 | 0.137 |
| +2.35 | 0.203 | 0.225 | 0.135 |
| +2.60 | 0.215 | 0.216 | 0.13 |
| +2.85 | 0.223 | 0.213 | 0.126 |
| +3.10 | 0.225 | 0.22 | 0.132 |
| +3.35 | 0.221 | 0.235 | 0.149 |
| +3.60 | 0.214 | 0.251 | 0.173 |
| +3.85 | 0.205 | 0.258 | 0.198 |
| +4.10 | 0.195 | 0.254 | 0.218 |
| +4.35 | 0.187 | 0.246 | 0.23 |
| +4.60 | 0.182 | 0.242 | 0.235 |
| +4.85 | 0.182 | 0.242 | 0.236 |
| +5.10 | 0.183 | 0.241 | 0.236 |
| +5.35 | 0.184 | 0.234 | 0.232 |
| +5.60 | 0.183 | 0.224 | 0.223 |
| +5.85 | 0.18 | 0.213 | 0.211 |
| +6.10 | 0.176 | 0.193 | 0.203 |
| +6.35 | 0.173 | 0.165 | 0.2 |
| +6.60 | 0.172 | 0.139 | 0.201 |
| +6.85 | 0.171 | 0.123 | 0.203 |
| +7.10 | 0.17 | 0.118 | 0.204 |
| +7.35 | 0.168 | 0.118 | 0.205 |
| +7.60 | 0.164 | 0.116 | 0.198 |
| +7.85 | 0.16 | 0.111 | 0.181 |
| +8.10 | 0.158 | 0.105 | 0.159 |
| +8.35 | 0.155 | 0.0994 | 0.141 |
| +8.60 | 0.151 | 0.0917 | 0.127 |
| +8.85 | 0.147 | 0.0821 | 0.113 |
| +9.10 | 0.144 | 0.0741 | 0.1 |
| +9.35 | 0.145 | 0.0693 | 0.0892 |
| +9.60 | 0.148 | 0.0666 | 0.0811 |
| +9.85 | 0.15 | 0.0646 | 0.0764 |
| +10.10 | 0.151 | 0.0627 | 0.073 |
| +10.35 | 0.152 | 0.0612 | 0.0698 |
| +10.60 | 0.153 | 0.0607 | 0.0666 |
| +10.85 | 0.154 | 0.0617 | 0.0627 |
| +11.10 | 0.153 | 0.0653 | 0.0575 |
| +11.35 | 0.151 | 0.072 | 0.0533 |
| +11.60 | 0.147 | 0.0809 | 0.0524 |
| +11.85 | 0.143 | 0.0907 | 0.0554 |
| +12.10 | 0.138 | 0.1 | 0.0602 |
| +12.35 | 0.133 | 0.109 | 0.0626 |
| +12.60 |  | 0.117 | 0.061 |
| +12.85 |  | 0.123 | 0.0574 |
| +13.10 |  | 0.124 | 0.0545 |
| +13.35 |  |  | 0.0543 |

### Zn

The curves' zero, the half height of ZnAu3's, lies at -91.27 eV on the scale with the file's constant. The cross-sections are in Mb per atom.

| Energy (eV) | Na4Tl2Zn12Ag3Hg3Au36 (F1) | ZnAu3 | Zn3Au5 |
| --- | --- | --- | --- |
| -6.00 | 0.000198 | 0.000221 | 0.000196 |
| -5.75 | 0.000237 | 0.000265 | 0.000237 |
| -5.50 | 0.000285 | 0.000317 | 0.000286 |
| -5.25 | 0.000344 | 0.000381 | 0.000344 |
| -5.00 | 0.000421 | 0.000464 | 0.000416 |
| -4.75 | 0.000521 | 0.000568 | 0.000509 |
| -4.50 | 0.000659 | 0.000711 | 0.000636 |
| -4.25 | 0.000865 | 0.000923 | 0.000814 |
| -4.00 | 0.00121 | 0.00126 | 0.0011 |
| -3.75 | 0.00191 | 0.00189 | 0.00163 |
| -3.50 | 0.00336 | 0.00324 | 0.00274 |
| -3.25 | 0.00594 | 0.00586 | 0.00486 |
| -3.00 | 0.00931 | 0.00975 | 0.00798 |
| -2.75 | 0.0123 | 0.0138 | 0.0113 |
| -2.50 | 0.0143 | 0.0169 | 0.0137 |
| -2.25 | 0.0156 | 0.0189 | 0.0152 |
| -2.00 | 0.0166 | 0.0199 | 0.0162 |
| -1.75 | 0.0175 | 0.0205 | 0.0173 |
| -1.50 | 0.0181 | 0.0207 | 0.0187 |
| -1.25 | 0.0183 | 0.0206 | 0.0202 |
| -1.00 | 0.0187 | 0.0206 | 0.0216 |
| -0.75 | 0.0197 | 0.0212 | 0.023 |
| -0.50 | 0.021 | 0.0225 | 0.0246 |
| -0.25 | 0.022 | 0.0238 | 0.0263 |
| +0.00 | 0.023 | 0.025 | 0.0276 |
| +0.25 | 0.0243 | 0.0262 | 0.0284 |
| +0.50 | 0.0259 | 0.0273 | 0.0287 |
| +0.75 | 0.0279 | 0.0283 | 0.0292 |
| +1.00 | 0.0297 | 0.0293 | 0.0301 |
| +1.25 | 0.0315 | 0.0308 | 0.0311 |
| +1.50 | 0.0333 | 0.0321 | 0.0315 |
| +1.75 | 0.0349 | 0.0321 | 0.0318 |
| +2.00 | 0.0361 | 0.0315 | 0.0326 |
| +2.25 | 0.0369 | 0.0323 | 0.0344 |
| +2.50 | 0.0378 | 0.0345 | 0.0369 |
| +2.75 | 0.0393 | 0.0372 | 0.0396 |
| +3.00 | 0.0413 | 0.0394 | 0.0419 |
| +3.25 | 0.043 | 0.0413 | 0.0437 |
| +3.50 | 0.0438 | 0.0434 | 0.0455 |
| +3.75 | 0.0438 | 0.046 | 0.0478 |
| +4.00 | 0.0437 | 0.0485 | 0.0504 |
| +4.25 | 0.0442 | 0.0498 | 0.0526 |
| +4.50 | 0.0451 | 0.0498 | 0.0536 |
| +4.75 | 0.0461 | 0.0494 | 0.0533 |
| +5.00 | 0.047 | 0.049 | 0.0525 |
| +5.25 | 0.048 | 0.0489 | 0.0518 |
| +5.50 | 0.0486 | 0.049 | 0.052 |
| +5.75 | 0.0487 | 0.0491 | 0.0524 |
| +6.00 | 0.0482 | 0.0488 | 0.0519 |
| +6.25 | 0.0473 | 0.0488 | 0.0503 |
| +6.50 | 0.046 | 0.0493 | 0.0477 |
| +6.75 | 0.0445 | 0.0497 | 0.0448 |
| +7.00 | 0.0432 | 0.0489 | 0.0423 |
| +7.25 | 0.0421 | 0.0465 | 0.0404 |
| +7.50 | 0.0412 | 0.0432 | 0.0385 |
| +7.75 | 0.0402 | 0.0404 | 0.0364 |
| +8.00 | 0.0388 | 0.0387 | 0.0346 |
| +8.25 | 0.0368 | 0.0376 | 0.0336 |
| +8.50 | 0.0347 | 0.0368 | 0.0333 |
| +8.75 | 0.033 | 0.0359 | 0.0332 |
| +9.00 | 0.0318 | 0.0346 | 0.0331 |
| +9.25 | 0.0312 | 0.0332 | 0.0328 |
| +9.50 | 0.0311 | 0.0321 | 0.0323 |
| +9.75 | 0.0311 | 0.0312 | 0.0312 |
| +10.00 | 0.0313 | 0.0302 | 0.03 |
| +10.25 | 0.0319 | 0.0294 | 0.0289 |
| +10.50 | 0.0325 | 0.0288 | 0.0284 |
| +10.75 | 0.0328 | 0.0282 | 0.0284 |
| +11.00 | 0.0324 | 0.0273 | 0.0285 |
| +11.25 | 0.0316 | 0.0263 | 0.0284 |
| +11.50 | 0.0306 | 0.0258 | 0.0281 |
| +11.75 | 0.0298 | 0.0253 | 0.0276 |
| +12.00 | 0.0295 | 0.025 | 0.0271 |
| +12.25 | 0.0298 | 0.025 | 0.0266 |
| +12.50 | 0.0303 | 0.0257 | 0.0262 |
| +12.75 | 0.0308 | 0.027 | 0.0263 |
| +13.00 | 0.0311 | 0.0284 | 0.0267 |
| +13.25 | 0.0313 | 0.0294 | 0.0269 |
| +13.50 | 0.0314 | 0.0298 | 0.027 |
| +13.75 | 0.0314 | 0.03 | 0.027 |
| +14.00 | 0.031 | 0.0303 | 0.0272 |
| +14.25 | 0.0306 | 0.0305 | 0.0273 |
| +14.50 | 0.0301 | 0.0299 | 0.0272 |
| +14.75 | 0.0295 | 0.0288 | 0.0269 |
| +15.00 | 0.0288 | 0.028 | 0.0265 |
| +15.25 | 0.0283 | 0.0275 | 0.0263 |
| +15.50 | 0.0277 | 0.0271 | 0.0262 |
| +15.75 | 0.0267 | 0.0264 | 0.0258 |

### Ag

The curves' zero, the half height of AgAu's, lies at 21.94 eV on the scale with the file's constant. The cross-sections are in Mb per atom.

| Energy (eV) | Na4Tl2Zn12Ag3Hg3Au36 (F1) | AgAu |
| --- | --- | --- |
| -10.30 | 0.0000401 | 0.0000525 |
| -10.05 | 0.0000478 | 0.0000621 |
| -9.80 | 0.0000572 | 0.0000736 |
| -9.55 | 0.0000688 | 0.0000886 |
| -9.30 | 0.0000836 | 0.000108 |
| -9.05 | 0.000103 | 0.000133 |
| -8.80 | 0.000129 | 0.00017 |
| -8.55 | 0.000168 | 0.000227 |
| -8.30 | 0.000231 | 0.00033 |
| -8.05 | 0.000351 | 0.000545 |
| -7.80 | 0.000603 | 0.000996 |
| -7.55 | 0.00108 | 0.00176 |
| -7.30 | 0.00179 | 0.00266 |
| -7.05 | 0.00252 | 0.00338 |
| -6.80 | 0.00306 | 0.0038 |
| -6.55 | 0.00338 | 0.00404 |
| -6.30 | 0.00354 | 0.00425 |
| -6.05 | 0.00363 | 0.00442 |
| -5.80 | 0.00369 | 0.00448 |
| -5.55 | 0.00374 | 0.00443 |
| -5.30 | 0.00383 | 0.00436 |
| -5.05 | 0.00398 | 0.00434 |
| -4.80 | 0.00415 | 0.00433 |
| -4.55 | 0.00426 | 0.00426 |
| -4.30 | 0.00437 | 0.00416 |
| -4.05 | 0.00455 | 0.00414 |
| -3.80 | 0.00482 | 0.00422 |
| -3.55 | 0.00514 | 0.00435 |
| -3.30 | 0.0055 | 0.00449 |
| -3.05 | 0.00587 | 0.00465 |
| -2.80 | 0.00626 | 0.00484 |
| -2.55 | 0.0066 | 0.00506 |
| -2.30 | 0.0068 | 0.00529 |
| -2.05 | 0.00688 | 0.00554 |
| -1.80 | 0.00702 | 0.00584 |
| -1.55 | 0.00731 | 0.00608 |
| -1.30 | 0.00768 | 0.00617 |
| -1.05 | 0.00806 | 0.00617 |
| -0.80 | 0.00842 | 0.00623 |
| -0.55 | 0.00879 | 0.00643 |
| -0.30 | 0.00908 | 0.0068 |
| -0.05 | 0.00924 | 0.00741 |
| +0.20 | 0.00929 | 0.00817 |
| +0.45 | 0.00941 | 0.00887 |
| +0.70 | 0.00978 | 0.00935 |
| +0.95 | 0.0104 | 0.00956 |
| +1.20 | 0.011 | 0.00962 |
| +1.45 | 0.0116 | 0.00971 |
| +1.70 | 0.012 | 0.01 |
| +1.95 | 0.0124 | 0.0108 |
| +2.20 | 0.0125 | 0.0117 |
| +2.45 | 0.0124 | 0.0126 |
| +2.70 | 0.0121 | 0.0133 |
| +2.95 | 0.0119 | 0.0138 |
| +3.20 | 0.0118 | 0.0143 |
| +3.45 | 0.0117 | 0.0148 |
| +3.70 | 0.0116 | 0.015 |
| +3.95 | 0.0117 | 0.0148 |
| +4.20 | 0.0119 | 0.0143 |
| +4.45 | 0.012 | 0.0137 |
| +4.70 | 0.0121 | 0.0131 |
| +4.95 | 0.0119 | 0.0126 |
| +5.20 | 0.0117 | 0.0121 |
| +5.45 | 0.0115 | 0.0117 |
| +5.70 | 0.0112 | 0.0114 |
| +5.95 | 0.0111 | 0.0111 |
| +6.20 | 0.011 | 0.0106 |
| +6.45 | 0.0108 | 0.0102 |
| +6.70 | 0.0106 | 0.00984 |
| +6.95 | 0.0102 | 0.00959 |
| +7.20 | 0.00978 | 0.00928 |
| +7.45 | 0.00951 | 0.0089 |
| +7.70 | 0.00938 | 0.00843 |
| +7.95 | 0.00929 | 0.00788 |
| +8.20 | 0.00916 | 0.00736 |
| +8.45 | 0.00901 | 0.00707 |
| +8.70 | 0.00895 | 0.00711 |
| +8.95 | 0.00902 | 0.00738 |
| +9.20 | 0.00912 | 0.0077 |
| +9.45 | 0.00915 | 0.00814 |
| +9.70 | 0.0091 | 0.00906 |
| +9.95 | 0.00901 | 0.0105 |
| +10.20 | 0.00888 | 0.0118 |
| +10.45 | 0.0087 | 0.0126 |
| +10.70 | 0.00853 | 0.0126 |
| +10.95 | 0.00847 | 0.0122 |
| +11.20 | 0.00851 | 0.0117 |
| +11.45 | 0.0085 | 0.0112 |

| Element | Phase | Fitted shift (eV) | The fit's uncertainty (eV) | Difference of image energies (eV) |
| --- | --- | --- | --- | --- |
| Zn | Na4Tl2Zn12Ag3Hg3Au36 (F1) | -0.02 | 0.26 | none |
| Zn | Zn3Au5 | -0.16 | 0.20 | none |
| Ag | Na4Tl2Zn12Ag3Hg3Au36 (F1) | -0.42 | 0.50 | none |

| Element | Phase | Reference | Up to five most prominent maxima, in eV (height in Mb) | Misfit to the reference (%) | Shift that aligns them (eV) |
| --- | --- | --- | --- | --- | --- |
| Na | Na4Tl2Zn12Ag3Hg3Au36 (F1) | NaAu2 | +3.0 (0.225), +10.9 (0.154) | 21.2 | shapes differ |
| Na | NaAu2 | NaAu2 | -4.5 (0.096), +2.1 (0.228), +3.9 (0.258) | the reference |  |
| Na | NaTlHg4 | NaAu2 | +0.1 (0.234), +4.9 (0.236), +12.3 (0.0626) | 32.7 | shapes differ |
| Zn | Na4Tl2Zn12Ag3Hg3Au36 (F1) | ZnAu3 | +5.6 (0.0488), +10.7 (0.0328), +13.6 (0.0314) | 8.1 | -0.02 ± 0.26 |
| Zn | ZnAu3 | ZnAu3 | +4.3 (0.0499), +14.2 (0.0305) | the reference |  |
| Zn | Zn3Au5 | ZnAu3 | +4.5 (0.0537) | 7.1 | -0.16 ± 0.20 |
| Ag | Na4Tl2Zn12Ag3Hg3Au36 (F1) | AgAu | +2.2 (0.0125), +4.6 (0.0121) | 14.5 | -0.42 ± 0.50 |
| Ag | AgAu | AgAu | +3.7 (0.015), +10.6 (0.0127) | the reference |  |



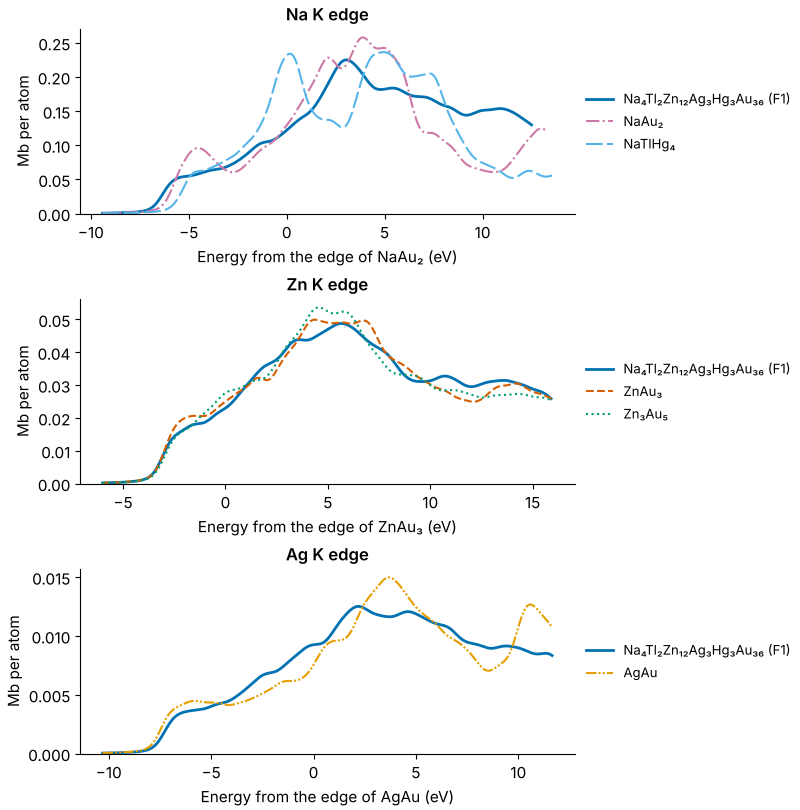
The K edges of a powder of Na4Tl2Zn12Ag3Hg3Au36 (F1) and of its competing phases, with a whole core hole, in r²SCAN. Lines are broadened by a Gaussian of 0.7 eV and a Lorentzian of 0.4 eV. The hole's lifetime isn't included, and would blur a heavy element's edge much more.

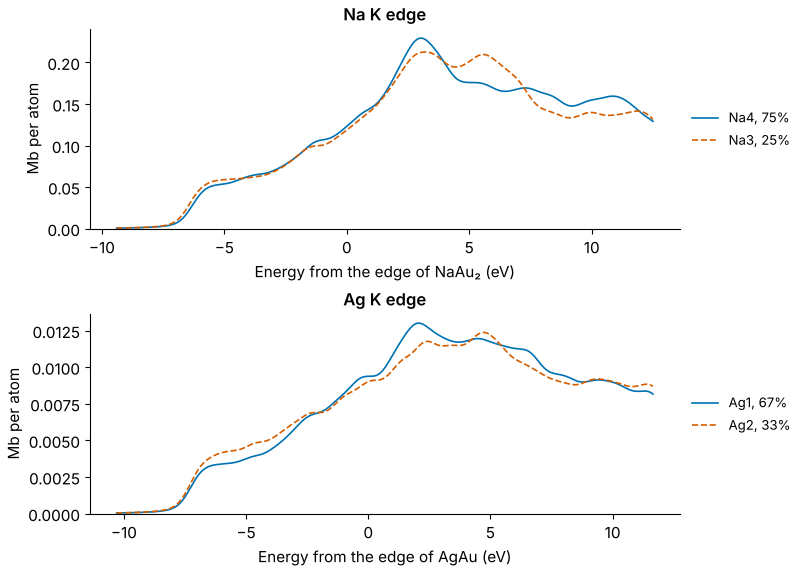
The K edges of single sites of Na4Tl2Zn12Ag3Hg3Au36 (F1-1), each with the share of the element's atoms that it stands for.

## Wall times

Each is the whole time from the start to the converged result. Like runs can differ several times over from one machine to another.

```
VASP, r²SCAN, ground state, a hole in Na3's 1s and its K edge, Na4Tl2Zn12Ag3Hg3Au36 (F1-1), 60 atoms, 450 eV, 4×3×3 k-points, then 900 bands on 4×4×4: 23.8 min on 60 virtual CPU cores (AMD EPYC)
VASP, r²SCAN, ground state, a hole in Na4's 1s and its K edge, Na4Tl2Zn12Ag3Hg3Au36 (F1-1), 60 atoms, 450 eV, 4×3×3 k-points, then 900 bands on 4×4×4: 41.6 min on 60 virtual CPU cores (AMD EPYC)
VASP, r²SCAN, ground state, a hole in Zn11's 1s and its K edge, Na4Tl2Zn12Ag3Hg3Au36 (F1-1), 60 atoms, 450 eV, 4×3×3 k-points, then 900 bands on 4×4×4: 50.4 min on 60 virtual CPU cores (AMD EPYC)
VASP, r²SCAN, ground state, a hole in Ag1's 1s and its K edge, Na4Tl2Zn12Ag3Hg3Au36 (F1-1), 60 atoms, 450 eV, 4×3×3 k-points, then 900 bands on 4×4×4: 46.5 min on 60 virtual CPU cores (AMD EPYC)
VASP, r²SCAN, ground state, a hole in Ag2's 1s and its K edge, Na4Tl2Zn12Ag3Hg3Au36 (F1-1), 60 atoms, 450 eV, 4×3×3 k-points, then 900 bands on 4×4×4: 29.2 min on 60 virtual CPU cores (Intel(R) Xeon(R) Processor)
VASP, r²SCAN, ground state, a hole in Zn1's 1s and its K edge, ZnAu3, 64 atoms, 450 eV, 4×4×3 k-points, then 960 bands on 4×4×4: 43.0 min on 60 virtual CPU cores (AMD EPYC)
VASP, r²SCAN, ground state, a hole in Zn1's 1s and its K edge, Zn3Au5, 128 atoms, 450 eV, 3×3×2 k-points, then 1920 bands on 4×4×3: 126.6 min on 60 virtual CPU cores (AMD EPYC)
VASP, r²SCAN, ground state, a hole in Zn3's 1s and its K edge, Zn3Au5, 128 atoms, 450 eV, 3×3×2 k-points, then 1920 bands on 4×4×3: 180.5 min on 60 virtual CPU cores (AMD EPYC)
VASP, r²SCAN, ground state, a hole in Na1's 1s and its K edge, NaAu2, 36 atoms, 450 eV, 4×4×4 k-points, then 600 bands on 5×5×4: 20.0 min on 60 virtual CPU cores (AMD EPYC)
VASP, r²SCAN, ground state, a hole in Ag1's 1s and its K edge, AgAu, 34 atoms, 450 eV, 4×4×4 k-points, then 540 bands on 5×5×5: 13.0 min on 60 virtual CPU cores (AMD EPYC)
VASP, r²SCAN, ground state, a hole in Na1's 1s and its K edge, NaTlHg4, 48 atoms, 450 eV, 4×4×3 k-points, then 900 bands on 4×4×4: 14.5 min on 60 virtual CPU cores (AMD EPYC)
```

Further known sources of error: the form of the fit or interpolation.
